# Polymorphs under pressure: K2Ca2Ge3F18, polymorph F3-1

DFT here is VASP in r²SCAN+rVV10.

The nominal charges in K2Ca2Ge3F18 are K +1, Ca +2, Ge +4 and F -1.

## The polymorphs of K2Ca2Ge3F18 under pressure

Pressure favours the denser polymorph, since its free energy rises at a rate equal to its volume. All are counted from F3-1, which has the lowest free energy at 300 K among those calculated in DFT, though it need not have the lowest static energy. To first order, one that lies ΔF above it and differs in volume by ΔV overtakes it at P = −ΔF/ΔV, where one GPa times one Å³ is 6.2415 meV. The static energy ΔE gives a second estimate, without vibrations or the orderings' entropy.

No new runs are needed for this. A static energy is that of the polymorph's lowest state, as it was relaxed for the ranking in r²SCAN+rVV10, with no spin–orbit coupling, and a volume is the mean over its states by their shares at 300 K. The free energies are those of the polymorphs' ranking, which adds the learned potential's harmonic vibrations and the orderings' entropy to DFT's energies. A relaxation settles a volume only roughly, so a ΔV within a chosen 0.5%, here 0.069 Å³/atom, is taken to leave the crossing unresolved.

| polymorph | volume (Å³/atom) | ΔV (Å³/atom) | ΔF at 300 K (meV/atom) | static ΔE (meV/atom) | crossing at 300 K (GPa) | static crossing (GPa) |
| --- | --- | --- | --- | --- | --- | --- |
| F3-1 | 13.865 | 0.000 | 0.00 | 0.00 | — | — |
| S17 | 13.524 | -0.341 | +10.14 | +10.23 | 4.76 | 4.81 |
| F2 | 13.980 | +0.115 | +11.10 | +11.36 | none | none |
| S55 | 13.809 | -0.056 | +11.78 | +16.43 | unresolved | unresolved |
| S49 | 13.911 | +0.046 | +12.85 | +16.60 | unresolved | unresolved |
| S14 | 13.980 | +0.115 | +14.02 | +16.76 | none | none |
| S69 | 14.120 | +0.255 | +15.49 | +19.50 | none | none |
| S137 | 14.171 | +0.306 | +16.57 | +21.55 | none | none |
| S60 | 14.277 | +0.412 | +16.61 | +20.68 | none | none |
| S91 | 14.346 | +0.481 | +16.98 | +21.62 | none | none |
| S147 | 14.277 | +0.412 | +17.91 | +23.18 | none | none |
| S806 | 15.356 | +1.491 | +35.94 | +37.63 | none | none |

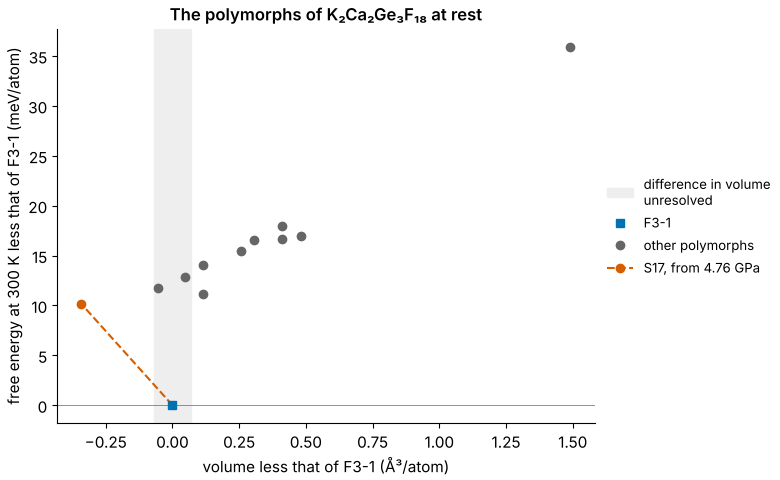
Each polymorph's free energy at 300 K against its static volume, both counted from those of F3-1. Pressure favours the points to the left. A dashed line leads to each polymorph that takes over, and its steepness is proportional to the pressure at which it does.

First order neglects that two polymorphs may compress differently, so it holds only at a pressure that is small beside the bulk modulus. That of F3-1 is 41.6 GPa, and the order is followed to a fifth of it, 8.3 GPa. At 300 K, S17 takes over from F3-1 at 10.14/(0.341 × 6.2415) = 4.76 GPa. Moving their difference in volume by 0.069 either way makes that 3.96 to 5.97 GPa, and each meV per atom of error in their free energies moves it by 0.47 GPa.

warning: A takeover at over about a twelfth of the bulk modulus can be far off in first order, or not happen at all. The less dense polymorph is often the softer, so the difference in volume shrinks under pressure, which no range here covers.

### How far to trust it

The thermal terms are the learned potential's and harmonic, which is poor for a polymorph with soft modes, and nothing here measures their error. The volumes are static ones at rest, so thermal expansion is left out. Only polymorphs that were calculated in DFT are compared, so a denser one that is high at rest would be missed, and so would decomposition into other compounds.
